# Thermal conductivity of the lattice: Mn2Cu2Sn2O9, polymorph F1

The DFT runs are in VASP (r²SCAN+rVV10).

The nominal charges in Mn2Cu2Sn2O9 are Mn +4, Cu +1, Sn +4 and O -2.

The phonons here are calculated in the learned interatomic potential that was used for the structure search.

Phonons carry heat in two ways. Each mode travels as a particle until it is scattered, which gives κ = Σ c·v·v·τ/V from its heat capacity c, group velocity v and lifetime τ. Where branches lie closer together than their widths, heat also passes between them like a wave. That second part, the coherence, comes from the terms of the Green–Kubo formula that join two different branches at one wave vector, each weighted by a Lorentzian of their difference in frequency with the sum of their widths. It is negligible in simple crystals, but its share grows with temperature, and it can dominate in large or soft cells. Both need the modes' widths, and so the cubic part of the energy.

Polymorph F1's values are those of ordering F1-1 (P-1, 30 atoms) alone. It stands for 100% of the weight at 300 K, which is its own and that of any other orderings that weren't calculated and are assigned to it. It is periodic, so disorder among the sites isn't included.

## Polymorph F1

The structure (30 atoms in the primitive cell) is at rest in the potential, and its harmonic constants come from a supercell of 3540 atoms.

### How anharmonic it is

Six supercells were drawn at each temperature from the harmonic phonons' own distribution of displacements, with zero-point motion and without modes under 0.3 THz. The measure is the rms of the force that the harmonic constants miss, over the rms of the whole force. The test's supercell is smaller than the phonons', and has harmonic constants of its own. Perturbation theory is taken here to be rough where that passes 0.4.

| T (K) | All atoms | O | Mn | Cu | Sn |
| --- | --- | --- | --- | --- | --- |
| 100 | 0.174 | 0.167 | 0.153 | 0.216 | 0.192 |
| 300 | 0.219 | 0.209 | 0.183 | 0.292 | 0.237 |
| 600 | 0.352 | 0.337 | 0.248 | 0.543 | 0.297 |

### Third-order force constants

Each atom of the primitive cell was moved by ±0.03 Å along each axis, together with each atom within 4.91 Å of it, in a supercell of 180 atoms. That took 48,888 supercells. From the force F on a third atom, Φ = −[F(+,+) − F(+,−) − F(−,+) + F(−,−)]/(4h²), where h is the step. The constants were kept for the 29,148 ordered sets of three atoms, the first in the primitive cell, that all lie within that range of one another. They should not depend on the order of the three, and averaging over the orders changed them by 0.54%. They should also sum to zero over any one atom, since moving the whole crystal costs nothing. The cut-off breaks that rule slightly, and restoring it changed them by 1.43%.

### Widths

A mode decays into two others, or merges with one, at a rate given by the golden rule, and its width is that rate over 2π. The sum runs over a mesh of 175 wave vectors, of which 88 are distinct, with tetrahedra for the conservation of energy. Natural isotopes add a width that doesn't depend on temperature. Widths here are full widths in THz, and a lifetime is τ = 1/(2π × width). These are the optical modes at Γ. The rule fails for a mode that is wider than its frequency, and overstates the isotopes' width in a flat branch. No separate long-range electric term is added to the phonons, so the splitting of longitudinal from transverse optical modes is missing at Γ and rough near it.

| Mode | THz | Width at 100 K | 300 K | 600 K | From isotopes | Lifetime at 300 K (ps) |
| --- | --- | --- | --- | --- | --- | --- |
| 4 | 2.40 | 0.0516 | 0.2204 | 0.4605 | 0.0009 | 0.719 |
| 5 | 2.80 | 0.0151 | 0.0689 | 0.1465 | 0.0004 | 2.30 |
| 6 | 2.87 | 0.0296 | 0.1261 | 0.2657 | 0.0007 | 1.26 |
| 7 | 3.36 | 0.0216 | 0.1058 | 0.2266 | 0.0006 | 1.50 |
| 8 | 3.43 | 0.0056 | 0.0313 | 0.0690 | 0.0018 | 4.82 |
| 9 | 3.68 | 0.0077 | 0.0391 | 0.0845 | 0.0003 | 4.04 |
| 10 | 3.84 | 0.0256 | 0.1166 | 0.2468 | 0.0020 | 1.34 |
| 11 | 3.99 | 0.0215 | 0.0991 | 0.2134 | 0.0005 | 1.60 |
| 12 | 4.01 | 0.0154 | 0.0715 | 0.1529 | 0.0006 | 2.21 |
| 13 | 4.23 | 0.0117 | 0.0620 | 0.1367 | 0.0016 | 2.50 |
| 14 | 4.40 | 0.0218 | 0.0961 | 0.2048 | 0.0025 | 1.61 |
| 15 | 4.44 | 0.0300 | 0.1263 | 0.2660 | 0.0018 | 1.24 |
| 16 | 4.71 | 0.0155 | 0.0720 | 0.1566 | 0.0005 | 2.20 |
| 17 | 4.81 | 0.0216 | 0.0798 | 0.1682 | 0.0011 | 1.97 |
| 18 | 4.98 | 0.0332 | 0.1331 | 0.2819 | 0.0006 | 1.19 |
| 19 | 5.02 | 0.0726 | 0.2841 | 0.6018 | 0.0026 | 0.555 |
| 20 | 5.31 | 0.0204 | 0.0888 | 0.1936 | 0.0009 | 1.78 |
| 21 | 5.53 | 0.0140 | 0.0680 | 0.1520 | 0.0022 | 2.27 |
| 22 | 5.97 | 0.0567 | 0.2061 | 0.4323 | 0.0006 | 0.770 |
| 23 | 6.07 | 0.0319 | 0.1227 | 0.2588 | 0.0007 | 1.29 |
| 24 | 6.31 | 0.1023 | 0.3271 | 0.6700 | 0.0010 | 0.485 |
| 25 | 6.54 | 0.0507 | 0.1672 | 0.3505 | 0.0021 | 0.940 |
| 26 | 6.57 | 0.0158 | 0.0796 | 0.1795 | 0.0021 | 1.95 |
| 27 | 6.94 | 0.1485 | 0.4304 | 0.8689 | 0.0017 | 0.368 |
| 28 | 7.01 | 0.0326 | 0.1143 | 0.2398 | 0.0018 | 1.37 |
| 29 | 7.02 | 0.0296 | 0.1108 | 0.2352 | 0.0012 | 1.42 |
| 30 | 7.12 | 0.0876 | 0.2744 | 0.5627 | 0.0019 | 0.576 |
| 31 | 7.45 | 0.0285 | 0.0973 | 0.2052 | 0.0005 | 1.63 |
| 32 | 7.54 | 0.0237 | 0.0823 | 0.1744 | 0.0017 | 1.90 |
| 33 | 7.58 | 0.0345 | 0.1193 | 0.2509 | 0.0029 | 1.30 |
| 34 | 7.85 | 0.0445 | 0.1803 | 0.3890 | 0.0008 | 0.879 |
| 35 | 8.16 | 0.0757 | 0.2351 | 0.4854 | 0.0011 | 0.674 |
| 36 | 8.37 | 0.0343 | 0.1366 | 0.2962 | 0.0009 | 1.16 |
| 37 | 8.44 | 0.0648 | 0.1971 | 0.4049 | 0.0011 | 0.803 |
| 38 | 8.97 | 0.0659 | 0.1965 | 0.4050 | 0.0011 | 0.805 |
| 39 | 9.02 | 0.1380 | 0.3976 | 0.8116 | 0.0009 | 0.399 |
| 40 | 9.05 | 0.0627 | 0.2008 | 0.4181 | 0.0018 | 0.785 |
| 41 | 9.37 | 0.0468 | 0.1681 | 0.3589 | 0.0001 | 0.946 |
| 42 | 9.89 | 0.0797 | 0.2759 | 0.5932 | 0.0022 | 0.572 |
| 43 | 10.13 | 0.0452 | 0.1450 | 0.3045 | 0.0012 | 1.09 |
| 44 | 10.24 | 0.0457 | 0.1409 | 0.2923 | 0.0003 | 1.13 |
| 45 | 10.45 | 0.0772 | 0.2473 | 0.5155 | 0.0008 | 0.641 |
| 46 | 10.73 | 0.0812 | 0.2362 | 0.4851 | 0.0003 | 0.673 |
| 47 | 11.04 | 0.0615 | 0.2025 | 0.4236 | 0.0004 | 0.784 |
| 48 | 11.31 | 0.0635 | 0.2077 | 0.4340 | 0.0009 | 0.763 |
| 49 | 11.57 | 0.0890 | 0.2705 | 0.5698 | 0.0021 | 0.584 |
| 50 | 11.83 | 0.0896 | 0.2755 | 0.5689 | 0.0013 | 0.575 |
| 51 | 11.83 | 0.0787 | 0.2440 | 0.5062 | 0.0010 | 0.650 |
| 52 | 12.34 | 0.0628 | 0.1756 | 0.3563 | 0.0004 | 0.905 |
| 53 | 12.58 | 0.0874 | 0.2544 | 0.5222 | 0.0032 | 0.618 |
| 54 | 12.73 | 0.0837 | 0.2306 | 0.4679 | 0.0020 | 0.684 |
| 55 | 12.90 | 0.0750 | 0.2026 | 0.4104 | 0.0019 | 0.778 |
| 56 | 12.91 | 0.0852 | 0.2276 | 0.4590 | 0.0019 | 0.693 |
| 57 | 12.94 | 0.0807 | 0.2401 | 0.4955 | 0.0017 | 0.658 |
| 58 | 13.24 | 0.0607 | 0.1753 | 0.3576 | 0.0017 | 0.899 |
| 59 | 13.50 | 0.1222 | 0.3144 | 0.6301 | 0.0022 | 0.503 |
| 60 | 13.73 | 0.0783 | 0.2020 | 0.4037 | 0.0018 | 0.781 |
| 61 | 13.86 | 0.0658 | 0.2108 | 0.4364 | 0.0021 | 0.748 |
| 62 | 14.54 | 0.1262 | 0.3091 | 0.6127 | 0.0042 | 0.508 |
| 63 | 14.93 | 0.1039 | 0.2383 | 0.4707 | 0.0029 | 0.660 |
| 64 | 14.98 | 0.1129 | 0.2703 | 0.5352 | 0.0012 | 0.586 |
| 65 | 15.21 | 0.1299 | 0.3241 | 0.6454 | 0.0010 | 0.490 |
| 66 | 15.43 | 0.0658 | 0.1551 | 0.3060 | 0.0033 | 1.00 |
| 67 | 15.75 | 0.1070 | 0.2438 | 0.4773 | 0.0018 | 0.648 |
| 68 | 15.95 | 0.1607 | 0.3341 | 0.6394 | 0.0019 | 0.474 |
| 69 | 16.09 | 0.1713 | 0.3631 | 0.6966 | 0.0014 | 0.437 |
| 70 | 16.27 | 0.1071 | 0.2405 | 0.4702 | 0.0066 | 0.644 |
| 71 | 16.39 | 0.0952 | 0.2159 | 0.4247 | 0.0028 | 0.728 |
| 72 | 16.65 | 0.1160 | 0.2537 | 0.4905 | 0.0016 | 0.623 |
| 73 | 16.97 | 0.1299 | 0.2812 | 0.5440 | 0.0026 | 0.561 |
| 74 | 17.01 | 0.1463 | 0.3087 | 0.5915 | 0.0036 | 0.510 |
| 75 | 17.05 | 0.1279 | 0.2726 | 0.5250 | 0.0020 | 0.580 |
| 76 | 17.86 | 0.1196 | 0.2478 | 0.4749 | 0.0034 | 0.634 |
| 77 | 18.04 | 0.1344 | 0.2684 | 0.5088 | 0.0031 | 0.586 |
| 78 | 18.25 | 0.1720 | 0.3155 | 0.5828 | 0.0035 | 0.499 |
| 79 | 18.41 | 0.1185 | 0.2200 | 0.4069 | 0.0056 | 0.705 |
| 80 | 18.54 | 0.1839 | 0.3308 | 0.6083 | 0.0022 | 0.478 |
| 81 | 18.75 | 0.1625 | 0.2924 | 0.5370 | 0.0014 | 0.542 |
| 82 | 18.83 | 0.1745 | 0.3064 | 0.5593 | 0.0055 | 0.510 |
| 83 | 19.91 | 0.1943 | 0.3233 | 0.5825 | 0.0019 | 0.489 |
| 84 | 20.09 | 0.2264 | 0.3743 | 0.6709 | 0.0039 | 0.421 |
| 85 | 20.82 | 0.1739 | 0.2968 | 0.5353 | 0.0014 | 0.534 |
| 86 | 21.20 | 0.1596 | 0.2653 | 0.4740 | 0.0093 | 0.580 |
| 87 | 21.23 | 0.1715 | 0.2770 | 0.4916 | 0.0070 | 0.560 |
| 88 | 21.50 | 0.1826 | 0.3107 | 0.5586 | 0.0037 | 0.506 |
| 89 | 23.00 | 0.2349 | 0.3744 | 0.6576 | 0.0135 | 0.410 |
| 90 | 23.40 | 0.3143 | 0.4836 | 0.8411 | 0.0039 | 0.326 |

Over the whole mesh at 300 K, with the branches numbered by frequency and the means weighted by heat capacity:

| Branch | Mean THz | Heat capacity (kJ/(m³ K)) | Mean speed (km/s) | Mean width (THz) | Particle conductivity (mW/(m K)) |
| --- | --- | --- | --- | --- | --- |
| 1 | 1.97 | 41.8 | 1.566 | 0.0999 | 563.6 |
| 2 | 2.20 | 41.7 | 1.844 | 0.0649 | 846.9 |
| 3 | 2.55 | 41.6 | 1.407 | 0.0910 | 365.9 |
| 4 | 2.80 | 41.7 | 1.082 | 0.0884 | 69.6 |
| 5 | 3.06 | 41.6 | 1.200 | 0.0560 | 107.0 |
| 6 | 3.26 | 41.5 | 0.972 | 0.0590 | 63.3 |
| 7 | 3.44 | 41.4 | 0.912 | 0.0553 | 52.9 |
| 8 | 3.62 | 41.3 | 0.807 | 0.0641 | 36.0 |
| 9 | 3.77 | 41.1 | 0.887 | 0.0720 | 35.9 |
| 10 | 3.95 | 41.0 | 0.839 | 0.0916 | 27.2 |
| 11 | 4.11 | 40.9 | 0.810 | 0.0858 | 32.9 |
| 12 | 4.26 | 40.8 | 0.820 | 0.1088 | 28.0 |
| 13 | 4.40 | 40.7 | 0.683 | 0.1261 | 14.9 |
| 14 | 4.55 | 40.6 | 0.778 | 0.1132 | 17.4 |
| 15 | 4.70 | 40.5 | 0.774 | 0.1056 | 19.9 |
| 16 | 4.85 | 40.3 | 0.826 | 0.1329 | 16.7 |
| 17 | 5.01 | 40.2 | 0.659 | 0.1407 | 10.2 |
| 18 | 5.16 | 40.1 | 0.687 | 0.1124 | 14.1 |
| 19 | 5.31 | 40.0 | 0.813 | 0.1195 | 17.2 |
| 20 | 5.45 | 39.8 | 0.803 | 0.0980 | 22.4 |
| 21 | 5.60 | 39.7 | 0.859 | 0.1044 | 21.9 |
| 22 | 5.80 | 39.5 | 0.941 | 0.1275 | 22.6 |
| 23 | 5.96 | 39.3 | 0.993 | 0.1477 | 24.4 |
| 24 | 6.13 | 39.2 | 0.975 | 0.1784 | 22.9 |
| 25 | 6.32 | 39.0 | 0.904 | 0.1682 | 18.4 |
| 26 | 6.51 | 38.8 | 0.990 | 0.1596 | 20.3 |
| 27 | 6.69 | 38.6 | 0.901 | 0.1592 | 17.9 |
| 28 | 6.88 | 38.4 | 0.863 | 0.1630 | 15.0 |
| 29 | 7.04 | 38.2 | 0.748 | 0.1654 | 9.3 |
| 30 | 7.22 | 38.0 | 0.701 | 0.1370 | 10.3 |
| 31 | 7.38 | 37.8 | 0.700 | 0.1561 | 8.0 |
| 32 | 7.53 | 37.6 | 0.625 | 0.1839 | 6.3 |
| 33 | 7.69 | 37.4 | 0.775 | 0.1898 | 17.2 |
| 34 | 7.89 | 37.2 | 0.875 | 0.1963 | 23.7 |
| 35 | 8.11 | 36.9 | 0.718 | 0.2002 | 8.9 |
| 36 | 8.28 | 36.7 | 0.902 | 0.2411 | 10.9 |
| 37 | 8.58 | 36.3 | 0.528 | 0.1808 | 3.6 |
| 38 | 8.81 | 36.0 | 0.722 | 0.2444 | 6.4 |
| 39 | 9.04 | 35.7 | 0.716 | 0.2004 | 6.9 |
| 40 | 9.20 | 35.5 | 0.584 | 0.2503 | 3.5 |
| 41 | 9.57 | 35.0 | 0.943 | 0.2127 | 11.9 |
| 42 | 9.84 | 34.6 | 0.631 | 0.2276 | 5.4 |
| 43 | 10.04 | 34.4 | 0.716 | 0.1818 | 8.4 |
| 44 | 10.24 | 34.1 | 0.859 | 0.1871 | 11.6 |
| 45 | 10.53 | 33.7 | 0.739 | 0.2296 | 5.3 |
| 46 | 10.87 | 33.2 | 0.915 | 0.2069 | 12.7 |
| 47 | 11.22 | 32.6 | 0.771 | 0.2370 | 7.4 |
| 48 | 11.45 | 32.3 | 0.676 | 0.2534 | 3.8 |
| 49 | 11.66 | 32.0 | 0.580 | 0.2651 | 2.7 |
| 50 | 11.81 | 31.8 | 0.647 | 0.2518 | 3.4 |
| 51 | 12.04 | 31.4 | 0.705 | 0.2500 | 3.9 |
| 52 | 12.27 | 31.1 | 0.724 | 0.2465 | 4.0 |
| 53 | 12.51 | 30.7 | 0.621 | 0.2349 | 3.1 |
| 54 | 12.68 | 30.4 | 0.567 | 0.2500 | 2.7 |
| 55 | 12.90 | 30.1 | 0.573 | 0.2319 | 2.8 |
| 56 | 13.10 | 29.8 | 0.516 | 0.2205 | 2.4 |
| 57 | 13.33 | 29.4 | 0.824 | 0.2164 | 7.0 |
| 58 | 13.52 | 29.1 | 0.774 | 0.2344 | 4.8 |
| 59 | 13.77 | 28.7 | 0.972 | 0.2447 | 7.2 |
| 60 | 13.97 | 28.4 | 0.993 | 0.2419 | 7.7 |
| 61 | 14.29 | 27.9 | 0.811 | 0.2764 | 5.8 |
| 62 | 14.54 | 27.5 | 0.607 | 0.2701 | 2.6 |
| 63 | 14.82 | 27.1 | 0.718 | 0.2499 | 3.5 |
| 64 | 15.09 | 26.7 | 0.688 | 0.2493 | 3.4 |
| 65 | 15.28 | 26.4 | 0.692 | 0.2516 | 3.4 |
| 66 | 15.44 | 26.1 | 0.619 | 0.2340 | 2.8 |
| 67 | 15.66 | 25.8 | 0.608 | 0.2350 | 2.7 |
| 68 | 15.93 | 25.4 | 0.621 | 0.2614 | 2.4 |
| 69 | 16.20 | 24.9 | 0.668 | 0.2619 | 2.8 |
| 70 | 16.41 | 24.6 | 0.645 | 0.2594 | 2.8 |
| 71 | 16.66 | 24.2 | 0.668 | 0.3130 | 2.3 |
| 72 | 16.86 | 23.9 | 0.661 | 0.2590 | 2.7 |
| 73 | 17.07 | 23.6 | 0.732 | 0.2968 | 3.0 |
| 74 | 17.33 | 23.2 | 0.851 | 0.3005 | 4.5 |
| 75 | 17.56 | 22.8 | 1.022 | 0.2806 | 6.5 |
| 76 | 17.81 | 22.5 | 0.928 | 0.2858 | 4.8 |
| 77 | 18.11 | 22.0 | 0.947 | 0.2750 | 4.7 |
| 78 | 18.38 | 21.6 | 0.744 | 0.2584 | 3.4 |
| 79 | 18.59 | 21.3 | 0.666 | 0.2712 | 2.8 |
| 80 | 18.87 | 20.9 | 0.854 | 0.2831 | 3.8 |
| 81 | 19.10 | 20.5 | 0.815 | 0.2835 | 3.1 |
| 82 | 19.33 | 20.2 | 0.867 | 0.2914 | 3.9 |
| 83 | 19.75 | 19.6 | 0.553 | 0.3578 | 1.2 |
| 84 | 20.05 | 19.2 | 0.871 | 0.3510 | 2.7 |
| 85 | 20.72 | 18.2 | 0.891 | 0.2932 | 3.0 |
| 86 | 21.06 | 17.8 | 0.629 | 0.2871 | 1.6 |
| 87 | 21.54 | 17.1 | 0.976 | 0.2827 | 3.7 |
| 88 | 22.05 | 16.5 | 1.127 | 0.3126 | 4.7 |
| 89 | 22.84 | 15.5 | 0.733 | 0.3795 | 1.4 |
| 90 | 23.14 | 15.1 | 0.727 | 0.4229 | 1.1 |

The heat capacity comes to 2.88 MJ/(m³ K), and the last column to 2.86 W/(m K). The mean mode moves at 0.82 km/s and has a width of 0.19 THz, against a mean spacing between branches of 23.46/90 = 0.26 THz. Weighted by the particle conductivity, the median speed is 3.04 km/s, the median lifetime 7.8 ps and the median mean free path 24 nm.

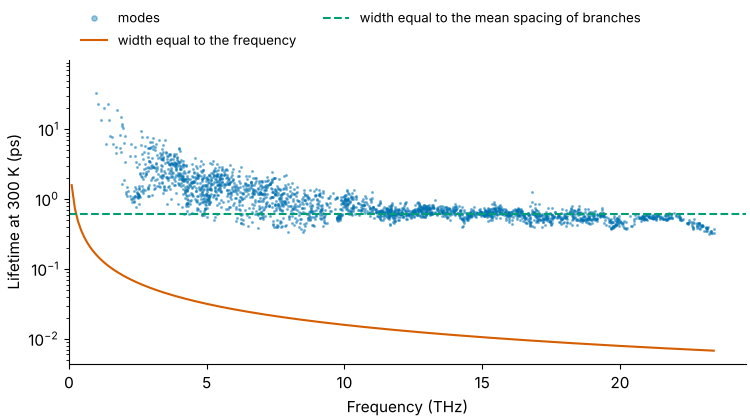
The lifetimes at 300 K of 2,500 modes of F1, picked at random from the mesh's distinct wave vectors. Modes below the dashed line overlap their neighbours, as do some above it where branches crowd. Below the solid line a mode would hardly oscillate, and none of those drawn lies there.

### The conductivity

Conductivities are in W/(m K). x, y and z are the Cartesian axes in which the conventional cell's unit vectors are a = (1.000, 0.000, 0.000), b = (−0.122, 0.993, 0.000), c = (−0.277, −0.425, 0.862).

| T (K) | xx | yy | zz | yz | xz | xy | Mean as particles | Mean between branches | Mean in total | Width ÷ frequency, capped at 100%, mean by heat capacity |
| --- | --- | --- | --- | --- | --- | --- | --- | --- | --- | --- |
| 50 | 34.361 | 36.197 | 36.989 | 1.736 | −0.314 | 0.702 | 35.829 | 0.020 | 35.849 | 0.2% |
| 100 | 11.725 | 10.684 | 11.144 | −0.039 | −0.211 | 0.688 | 11.042 | 0.143 | 11.184 | 0.6% |
| 150 | 7.342 | 6.165 | 6.491 | −0.178 | −0.144 | 0.540 | 6.380 | 0.286 | 6.666 | 1.0% |
| 200 | 5.587 | 4.432 | 4.692 | −0.203 | −0.115 | 0.444 | 4.493 | 0.411 | 4.904 | 1.4% |
| 300 | 4.088 | 3.017 | 3.217 | −0.208 | −0.085 | 0.332 | 2.855 | 0.585 | 3.441 | 2.1% |
| 400 | 3.401 | 2.409 | 2.584 | −0.203 | −0.068 | 0.271 | 2.109 | 0.689 | 2.798 | 2.8% |
| 500 | 2.992 | 2.069 | 2.229 | −0.198 | −0.058 | 0.234 | 1.677 | 0.753 | 2.430 | 3.5% |
| 600 | 2.716 | 1.850 | 2.000 | −0.194 | −0.051 | 0.208 | 1.394 | 0.794 | 2.188 | 4.2% |
| 750 | 2.431 | 1.635 | 1.776 | −0.189 | −0.044 | 0.182 | 1.113 | 0.834 | 1.947 | 5.3% |
| 900 | 2.233 | 1.494 | 1.628 | −0.186 | −0.038 | 0.165 | 0.927 | 0.858 | 1.785 | 6.3% |

At 300 K the principal values are 2.84, 3.28 and 4.20, and the terms between branches give 17% of the mean. From 300 to 600 K the mean goes as T to the power −0.65, where particles with a classical heat capacity would give −1. The value at 50 K hangs on few modes, and is the least sure.

With the heat capacity C, the mean conductivity gives the diffusivity κ/C, which sets how fast a change of temperature spreads, and the effusivity √(κC), which sets how much heat a surface takes up.

| T (K) | κ (W/(m K)) | C (MJ/(m³ K)) | Diffusivity (mm²/s) | Effusivity (W √s/(m² K)) |
| --- | --- | --- | --- | --- |
| 100 | 11.2 | 1.09 | 10.2 | 3490 |
| 300 | 3.44 | 2.88 | 1.20 | 3150 |
| 600 | 2.19 | 3.52 | 0.621 | 2780 |

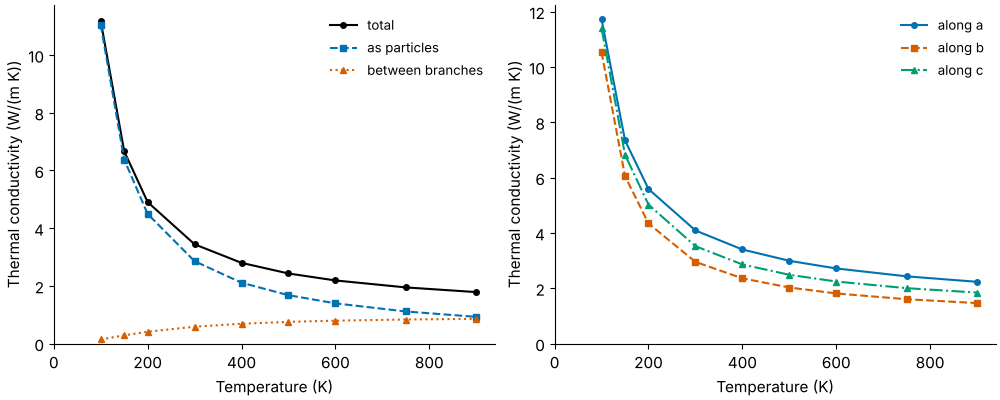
The lattice's thermal conductivity of F1, from the first run (on a mesh, with Lorentzian lines), as the mean over directions with its two parts (left), and in total along the conventional cell's axes (right).

### Which phonons carry it

| Frequency (THz) | Particle conductivity at 300 K (mW/(m K)) |
| --- | --- |
| 0.00 to 1.17 | 618.0 |
| 1.17 to 2.35 | 1051.6 |
| 2.35 to 3.52 | 398.6 |
| 3.52 to 4.69 | 205.3 |
| 4.69 to 5.87 | 137.8 |
| 5.87 to 7.04 | 117.4 |
| 7.04 to 8.21 | 83.4 |
| 8.21 to 9.38 | 28.8 |
| 9.38 to 10.56 | 40.4 |
| 10.56 to 11.73 | 27.9 |
| 11.73 to 12.90 | 18.7 |
| 12.90 to 14.08 | 28.5 |
| 14.08 to 15.25 | 19.1 |
| 15.25 to 16.42 | 13.1 |
| 16.42 to 17.59 | 18.6 |
| 17.59 to 18.77 | 19.0 |
| 18.77 to 19.94 | 11.5 |
| 19.94 to 21.11 | 6.3 |
| 21.11 to 22.29 | 8.5 |
| 22.29 to 23.46 | 3.0 |

| Mean free path up to (nm) | Share of the particle conductivity |
| --- | --- |
| 0.24 | 0.2% |
| 0.48 | 2.1% |
| 0.96 | 7.9% |
| 1.9 | 15.5% |
| 3.9 | 24.9% |
| 7.7 | 34.5% |
| 15 | 43.2% |
| 31 | 53.9% |
| 62 | 66.1% |
| 124 | 87.3% |

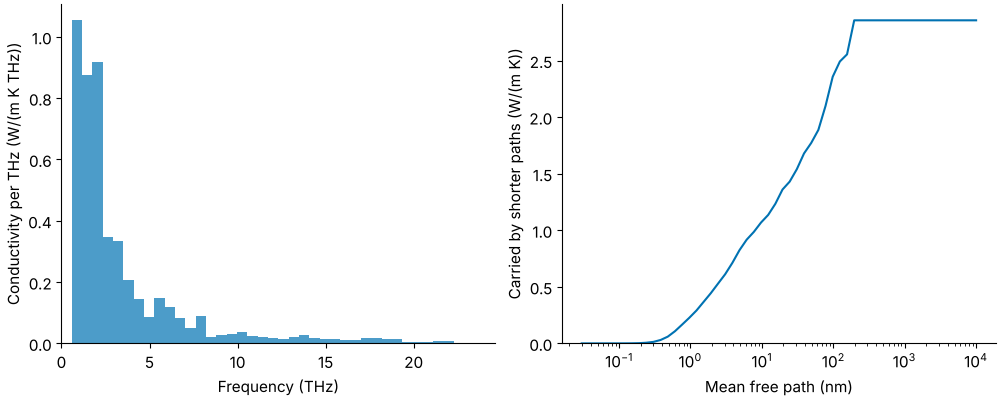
Which phonons of F1 carry the particle part of the conductivity at 300 K, by frequency (left) and accumulated over mean free path (right). Half of it comes from under 2.0 THz, and half from paths shorter than 24 nm.

Walls a distance L apart add a rate of about v/L to each mode. This is the mean conductivity with them, taking the terms between branches as unchanged, beside that of an isotopically pure crystal.

| T (K) | Large crystal | L = 10 nm | L = 30 nm | L = 100 nm | L = 1,000 nm | No isotopes |
| --- | --- | --- | --- | --- | --- | --- |
| 100 | 11.2 | 1.65 | 2.88 | 4.77 | 8.93 | 11.5 |
| 300 | 3.44 | 1.74 | 2.21 | 2.73 | 3.32 | 3.46 |
| 600 | 2.19 | 1.55 | 1.78 | 1.99 | 2.16 | 2.19 |

### Convergence

At 300 K, as means over directions in W/(m K):

| Run | Wave vectors | Range of the constants (Å) | As particles | Between branches | Total |
| --- | --- | --- | --- | --- | --- |
| Main | 175 | 4.91 | 2.855 | 0.585 | 3.441 |
| Coarser mesh | 80 | 4.91 | 2.391 | 0.602 | 2.992 |
| Coarser mesh and shorter range | 80 | 4.02 | 2.316 | 0.603 | 2.919 |

The bar below also uses the test against r²SCAN+rVV10 that was made for the thermal expansion, in which the potential's harmonic forces were 0.97 times DFT's, and its anharmonic ones 1.01 times.

The runs' differences give an error bar on the mean at 300 K. Where the finer mesh gives more, what a mesh misses is taken to go as its spacing. The particle part goes as the harmonic constants to the power 3.5, over the square of the cubic ones, and the coherence roughly as the root of the harmonic ones. Scaling each set to match DFT's forces gives the last two rows.

| Source | Arithmetic | Change (W/(m K)) |
| --- | --- | --- |
| Mesh, carried on to an endless one | (3.441 − 2.992)/(∛(175/80) − 1) | 1.506 |
| Range of the constants | 2.919 − 2.992 | −0.073 |
| The potential against DFT, in the particle part | 2.855 × (1.01²/0.97^3.5 − 1) | 0.385 |
| The potential against DFT, in the coherence | 0.585 × (1/√0.97 − 1) | 0.009 |

The root of the sum of their squares is 1.556 W/(m K).

A finite mesh misses the longest sound waves, and relaxation times treat collisions that keep the crystal momentum as if they resisted the flow. Both tend to make the value too low, and leaving out four-phonon scattering and defects makes it too high.

## The polymorph's values

At 300 K the mean is 3.4 ± 1.6 W/(m K). That bar is the mean's alone, and covers the mesh and the range of the third-order constants, and the potential's difference from DFT. It doesn't cover the harmonic supercell's size, four-phonon scattering, the shift of frequencies with temperature or defects, which may matter more.

At 300 K F1 conducts 4.09, 2.95 and 3.52 W/(m K) along its conventional axes a, b and c. Half of its particle part comes from mean free paths under 24 nm, and grains of 30 nm would bring the mean down to 2.21 W/(m K).

In F1 a coarser mesh changes the value at 300 K by −13%, so it isn't converged to better than that. The potential has no spins, so magnetic order, its heat capacity and its coupling to the lattice are left out. For Cu in F1 54% of the rms force isn't harmonic at 600 K, so that element's motion is rough from there. No separate long-range electric term is added to the phonons, so the splitting of longitudinal from transverse optical modes is missing at Γ and rough near it. The values are for a perfect crystal, and assume that the phase survives at each temperature.


